# The orderings of Ca5Mg4H14S2 on framework F2

The nominal charges in Ca5Mg4H14S2 are Ca +2, Mg +2, H -1 and S -2. This lists ways in which its elements can be arranged on one framework, each relaxed, atoms and cell together. These energies come from a learned interatomic potential, not from DFT, and are for static structures at zero pressure.

Framework F2 was taken from state S202. In its cell of 50 atoms, Mg and Ca share sites, which gives 43758 arrangements. With the shared sites taken as alike it has space group P1, and 1 symmetry operations map the cell on itself. 1019 distinct ones were relaxed. A lattice cluster expansion proposed most of them, by importance sampling, but every energy is the potential's own. In 150 the atoms left the framework as they relaxed.

The mean cell, in Å and degrees: a 7.355, b 9.782, c 10.671, α 108.4, β 110.2, γ 101.4
Its other atoms, in fractional coordinates:
H 0.986 0.915 0.983
H 0.051 0.892 0.744
H 0.650 0.213 0.164
H 0.137 0.701 0.883
H 0.791 0.946 0.157
H 0.758 0.168 0.923
H 0.823 0.418 0.848
H 0.570 0.766 0.220
H 0.030 0.922 0.420
H 0.930 0.189 0.737
H 0.672 0.572 0.044
H 0.442 0.424 0.133
H 0.770 0.915 0.516
H 0.752 0.585 0.717
H 0.435 0.898 0.888
H 0.627 0.881 0.723
H 0.125 0.224 0.166
H 0.627 0.719 0.892
H 0.352 0.950 0.145
H 0.270 0.164 0.919
H 0.271 0.417 0.853
H 0.060 0.761 0.203
H 0.412 0.922 0.385
H 0.445 0.233 0.744
H 0.195 0.571 0.061
H 0.933 0.444 0.144
H 0.312 0.940 0.628
H 0.267 0.570 0.707
S 0.552 0.236 0.471
S 0.890 0.572 0.454
S 0.056 0.230 0.474
S 0.376 0.572 0.443
The shared sites:
1 0.504 0.367 0.297
2 0.956 0.429 0.658
3 0.251 0.980 0.964
4 0.609 0.071 0.656
5 0.837 0.703 0.275
6 0.088 0.337 0.965
7 0.919 0.664 0.967
8 0.171 0.013 0.317
9 0.773 0.746 0.637
10 0.002 0.360 0.296
11 0.444 0.431 0.649
12 0.741 0.977 0.963
13 0.103 0.072 0.648
14 0.326 0.706 0.273
15 0.583 0.327 0.970
16 0.420 0.663 0.970
17 0.670 0.015 0.319
18 0.288 0.751 0.648

Each line gives the elements on the shared sites in that order, the space group before relaxing if it isn't P1, the number of arrangements that symmetry makes the same as this one, the relaxed volume in Å³/atom, and the energy in meV per atom above the lowest state of Ca5Mg4H14S2 that the search found. These are the 100 lowest of the 1019, in no order.

Mg Mg Mg Ca Mg Ca Ca Ca Ca Ca Ca Mg Mg Mg Mg Ca Ca Ca, ×1, 12.69, +30.9
Ca Mg Mg Mg Mg Ca Ca Ca Mg Ca Ca Mg Mg Mg Ca Ca Ca Ca, ×1, 12.72, +16.7, left the framework
Ca Ca Mg Ca Mg Ca Mg Ca Mg Mg Ca Mg Ca Mg Ca Ca Ca Mg, ×1, 12.54, +21.8
Mg Ca Mg Ca Mg Ca Mg Ca Ca Mg Ca Mg Ca Mg Ca Ca Ca Mg, ×1, 12.56, +24.4
Mg Ca Mg Ca Mg Ca Ca Ca Mg Mg Ca Mg Ca Mg Ca Mg Ca Ca, ×1, 12.57, +21.7
Mg Ca Mg Ca Ca Ca Mg Ca Mg Mg Ca Mg Ca Mg Ca Mg Ca Ca, ×1, 12.71, +29.0
Mg Ca Mg Ca Mg Ca Ca Ca Mg Mg Ca Mg Ca Mg Ca Ca Mg Ca, ×1, 12.58, +29.8
Mg Mg Mg Ca Mg Ca Ca Ca Ca Mg Ca Mg Ca Mg Ca Ca Ca Mg, ×1, 12.59, +24.9
Mg Ca Mg Ca Mg Ca Ca Ca Mg Ca Mg Mg Mg Mg Ca Ca Ca Ca, ×1, 12.57, +27.0
Mg Ca Mg Mg Mg Ca Ca Ca Mg Ca Ca Mg Ca Mg Mg Ca Ca Ca, ×1, 12.63, +30.7
Mg Mg Mg Mg Mg Ca Ca Ca Mg Ca Ca Mg Ca Mg Ca Ca Ca Ca, ×1, 12.51, +26.8
Mg Ca Mg Ca Mg Ca Ca Ca Ca Mg Mg Mg Ca Mg Ca Mg Ca Ca, ×1, 12.68, +27.9
Ca Ca Mg Ca Mg Ca Ca Ca Mg Mg Ca Mg Ca Mg Mg Ca Ca Mg, ×1, 12.64, +31.8
Mg Ca Mg Ca Mg Ca Ca Ca Ca Mg Ca Mg Ca Mg Mg Ca Ca Mg, ×1, 12.55, +31.6
Ca Ca Mg Mg Mg Ca Ca Ca Mg Mg Ca Mg Ca Mg Ca Ca Ca Mg, ×1, 12.52, +29.9
Mg Ca Mg Mg Mg Ca Ca Ca Ca Mg Ca Mg Ca Mg Ca Ca Ca Mg, ×1, 12.52, +25.1
Mg Ca Mg Ca Mg Ca Ca Ca Ca Mg Ca Mg Mg Mg Ca Mg Ca Ca, ×1, 12.55, +27.8
Mg Ca Mg Ca Mg Ca Mg Ca Mg Mg Ca Ca Ca Mg Ca Mg Ca Ca, ×1, 12.46, +27.1
Mg Ca Mg Mg Ca Ca Ca Ca Mg Mg Ca Mg Ca Mg Ca Ca Mg Ca, ×1, 12.61, +31.1
Mg Ca Ca Ca Mg Ca Mg Ca Mg Mg Ca Mg Ca Mg Ca Mg Ca Ca, ×1, 12.49, +30.6
Mg Ca Mg Ca Mg Ca Mg Ca Mg Mg Ca Ca Ca Mg Ca Ca Ca Mg, ×1, 12.49, +21.3
Ca Mg Ca Mg Mg Mg Ca Ca Ca Mg Ca Ca Ca Mg Mg Ca Mg Ca, ×1, 12.70, +31.0, left the framework
Ca Mg Mg Ca Mg Mg Ca Ca Ca Ca Mg Mg Mg Mg Ca Ca Ca Ca, ×1, 12.39, +30.5, left the framework
Mg Ca Mg Ca Mg Ca Ca Ca Mg Mg Ca Mg Ca Ca Ca Mg Ca Mg, ×1, 12.56, +29.7
Ca Ca Mg Mg Mg Ca Ca Mg Mg Ca Ca Mg Mg Mg Ca Ca Ca Ca, ×1, 12.88, +22.2, left the framework
Ca Mg Mg Mg Mg Mg Ca Ca Ca Ca Ca Mg Ca Mg Mg Ca Ca Ca, ×1, 12.71, +28.8
Mg Mg Mg Ca Mg Mg Ca Ca Mg Ca Ca Mg Ca Mg Ca Ca Ca Ca, ×1, 12.43, +31.0
Mg Ca Ca Ca Mg Ca Mg Ca Mg Mg Ca Mg Ca Mg Ca Ca Ca Mg, ×1, 12.51, +23.7
Mg Ca Mg Mg Mg Ca Ca Ca Ca Ca Mg Mg Mg Mg Ca Ca Ca Ca, ×1, 12.46, +26.4
Mg Ca Mg Ca Mg Ca Mg Ca Mg Ca Ca Mg Mg Mg Ca Ca Ca Ca, ×1, 12.61, +31.4
Mg Mg Mg Ca Mg Ca Ca Ca Mg Ca Ca Mg Mg Mg Ca Ca Ca Ca, ×1, 12.50, +24.9
Mg Ca Mg Ca Mg Ca Ca Ca Ca Mg Ca Mg Mg Mg Ca Ca Ca Mg, ×1, 12.49, +24.9
Ca Ca Mg Ca Mg Ca Ca Ca Mg Mg Ca Mg Mg Mg Ca Ca Ca Mg, ×1, 12.47, +31.7
Mg Ca Mg Ca Mg Mg Ca Ca Ca Ca Mg Mg Ca Mg Mg Ca Ca Ca, ×1, 12.55, +24.6
Mg Ca Mg Mg Mg Ca Ca Ca Ca Mg Ca Mg Ca Mg Ca Mg Ca Ca, ×1, 12.54, +29.5
Mg Ca Mg Ca Mg Ca Ca Ca Ca Mg Mg Mg Ca Mg Ca Ca Ca Mg, ×1, 12.65, +30.4
Mg Ca Mg Mg Mg Ca Ca Ca Mg Mg Ca Ca Ca Mg Ca Ca Ca Mg, ×1, 12.33, +24.4
Mg Mg Mg Ca Mg Ca Ca Ca Ca Mg Ca Mg Ca Mg Ca Mg Ca Ca, ×1, 12.70, +25.9
Ca Mg Mg Ca Mg Ca Ca Ca Mg Mg Ca Mg Ca Mg Ca Mg Ca Ca, ×1, 12.58, +30.6
Mg Ca Mg Ca Mg Ca Ca Ca Mg Ca Ca Mg Ca Mg Ca Mg Ca Mg, ×1, 12.62, +26.5
Mg Ca Ca Ca Mg Ca Ca Ca Mg Mg Ca Mg Mg Mg Ca Mg Ca Ca, ×1, 12.44, +25.7
Mg Ca Mg Ca Mg Ca Ca Ca Mg Ca Ca Mg Mg Mg Mg Ca Ca Ca, ×1, 12.62, +21.7
Mg Ca Mg Ca Ca Ca Mg Ca Mg Mg Ca Mg Ca Mg Ca Ca Ca Mg, ×1, 12.49, +26.5
Mg Ca Mg Ca Mg Ca Ca Ca Mg Mg Ca Mg Ca Mg Ca Ca Ca Mg, ×1, 12.49, +15.1
Mg Ca Mg Ca Mg Ca Mg Ca Ca Mg Ca Mg Ca Mg Ca Mg Ca Ca, ×1, 12.78, +30.8
Mg Ca Mg Ca Mg Mg Ca Ca Ca Mg Ca Mg Ca Mg Mg Ca Ca Ca, ×1, 12.61, +30.8
Ca Ca Mg Mg Ca Mg Mg Ca Ca Mg Ca Ca Mg Ca Mg Mg Ca Ca, ×1, 12.61, +26.2, left the framework
Mg Ca Mg Ca Mg Ca Mg Ca Mg Ca Ca Mg Ca Mg Ca Mg Ca Ca, ×1, 12.74, +31.8
Mg Mg Mg Mg Ca Ca Ca Ca Ca Mg Ca Mg Mg Mg Ca Ca Ca Ca, ×1, 12.49, +25.5
Mg Mg Mg Ca Mg Ca Ca Ca Mg Mg Ca Mg Ca Mg Ca Ca Ca Ca, ×1, 12.63, +26.9
Mg Ca Mg Mg Mg Ca Ca Ca Ca Mg Mg Mg Ca Mg Ca Ca Ca Ca, ×1, 12.68, +26.5
Ca Ca Mg Ca Ca Mg Mg Ca Mg Ca Ca Mg Ca Mg Mg Mg Ca Ca, ×1, 12.74, +31.6
Mg Ca Mg Ca Mg Ca Ca Ca Ca Mg Mg Mg Ca Mg Mg Ca Ca Ca, ×1, 12.57, +30.5
Mg Ca Mg Ca Mg Ca Mg Ca Mg Mg Ca Mg Ca Mg Ca Ca Ca Ca, ×1, 12.57, +19.9
Ca Ca Mg Ca Mg Ca Ca Ca Mg Mg Ca Mg Ca Mg Ca Mg Ca Mg, ×1, 12.62, +26.8
Mg Ca Mg Ca Mg Ca Ca Ca Ca Mg Ca Mg Ca Mg Ca Mg Ca Mg, ×1, 12.57, +19.8
Mg Mg Mg Ca Mg Ca Ca Ca Ca Mg Ca Mg Mg Ca Ca Mg Ca Ca, ×1, 12.54, +28.9
Ca Ca Mg Ca Mg Ca Ca Ca Mg Mg Ca Mg Mg Mg Mg Ca Ca Ca, ×1, 12.63, +24.8
Mg Ca Mg Ca Mg Ca Ca Ca Ca Mg Ca Mg Mg Mg Mg Ca Ca Ca, ×1, 12.61, +23.5
Mg Ca Mg Mg Mg Ca Ca Ca Ca Mg Ca Mg Mg Mg Ca Ca Ca Ca, ×1, 12.66, +28.0
Mg Ca Ca Ca Ca Mg Mg Ca Mg Ca Ca Mg Ca Ca Mg Mg Ca Mg, ×1, 12.90, +29.9, left the framework
Mg Ca Mg Ca Mg Ca Mg Ca Mg Ca Ca Mg Ca Mg Ca Ca Mg Ca, ×1, 12.60, +31.4
Mg Ca Mg Ca Mg Ca Ca Ca Mg Ca Ca Mg Mg Mg Ca Ca Ca Mg, ×1, 12.51, +29.4
Mg Ca Ca Ca Mg Mg Mg Ca Ca Ca Ca Mg Ca Mg Mg Mg Ca Ca, ×1, 12.82, +28.3, left the framework
Ca Ca Mg Ca Mg Mg Ca Ca Ca Mg Mg Mg Ca Mg Mg Ca Ca Ca, ×1, 12.53, +23.2
Mg Ca Mg Ca Mg Ca Ca Ca Mg Ca Mg Mg Ca Mg Ca Ca Ca Mg, ×1, 12.59, +30.7
Mg Mg Mg Ca Mg Ca Ca Ca Ca Mg Ca Mg Mg Mg Ca Ca Ca Ca, ×1, 12.70, +26.5
Mg Mg Mg Ca Mg Ca Ca Ca Ca Mg Mg Mg Ca Mg Ca Ca Ca Ca, ×1, 12.75, +30.6
Ca Mg Mg Ca Mg Ca Ca Ca Mg Mg Mg Mg Ca Mg Ca Ca Ca Ca, ×1, 12.82, +31.4
Mg Ca Mg Ca Mg Ca Mg Ca Ca Mg Mg Mg Ca Mg Ca Ca Ca Ca, ×1, 12.66, +27.1
Mg Ca Mg Ca Mg Ca Ca Ca Mg Mg Ca Mg Ca Mg Mg Ca Ca Ca, ×1, 12.62, +31.1
Mg Ca Mg Mg Mg Ca Ca Ca Mg Mg Ca Mg Ca Mg Ca Ca Ca Ca, ×1, 12.50, +24.9
Ca Ca Mg Mg Mg Mg Ca Ca Ca Ca Ca Mg Mg Mg Ca Mg Ca Ca, ×1, 12.74, +29.5, left the framework
Ca Ca Mg Ca Mg Ca Ca Ca Ca Mg Mg Mg Mg Mg Mg Ca Ca Ca, ×1, 12.66, +29.3
Mg Ca Mg Ca Mg Ca Mg Ca Ca Mg Ca Mg Mg Mg Ca Ca Ca Ca, ×1, 12.56, +29.4
Mg Mg Mg Ca Mg Ca Ca Ca Ca Ca Ca Mg Ca Mg Mg Ca Ca Mg, ×1, 12.69, +28.5, left the framework
Mg Mg Ca Ca Mg Ca Ca Ca Ca Mg Ca Mg Mg Mg Mg Ca Ca Ca, ×1, 12.58, +30.3, left the framework
Ca Ca Mg Mg Mg Ca Mg Mg Mg Ca Ca Ca Ca Mg Ca Ca Ca Mg, ×1, 12.75, +29.9, left the framework
Mg Ca Mg Ca Mg Ca Ca Ca Mg Mg Ca Mg Mg Mg Ca Ca Ca Ca, ×1, 12.58, +25.1
Mg Ca Mg Ca Mg Ca Ca Ca Mg Mg Mg Mg Ca Mg Ca Ca Ca Ca, ×1, 12.61, +26.0
Mg Ca Mg Mg Mg Ca Mg Ca Ca Mg Ca Mg Ca Mg Ca Ca Ca Ca, ×1, 12.56, +28.2
Mg Ca Mg Ca Mg Ca Ca Mg Mg Mg Ca Mg Ca Mg Ca Ca Ca Ca, ×1, 12.80, +30.9
Mg Ca Mg Ca Mg Ca Ca Ca Mg Ca Mg Mg Ca Mg Ca Mg Ca Ca, ×1, 12.62, +29.5
Mg Ca Ca Ca Mg Ca Ca Ca Mg Mg Ca Mg Ca Mg Ca Mg Ca Mg, ×1, 12.57, +29.8
Mg Ca Mg Mg Mg Ca Ca Ca Mg Ca Ca Mg Ca Mg Ca Ca Ca Mg, ×1, 12.46, +31.6
Mg Mg Mg Ca Mg Ca Ca Ca Ca Mg Ca Mg Ca Mg Mg Ca Ca Ca, ×1, 12.61, +31.8
Mg Ca Mg Ca Mg Ca Ca Ca Mg Mg Ca Ca Ca Mg Ca Mg Ca Mg, ×1, 12.45, +23.3
Mg Ca Mg Ca Mg Ca Mg Ca Mg Mg Ca Mg Ca Ca Ca Ca Ca Mg, ×1, 12.52, +26.1
Mg Mg Mg Ca Ca Ca Ca Ca Mg Mg Ca Mg Mg Mg Ca Ca Ca Ca, ×1, 12.52, +30.0
Mg Mg Mg Mg Mg Ca Ca Ca Ca Mg Ca Mg Ca Mg Ca Ca Ca Ca, ×1, 12.48, +20.7
Ca Ca Mg Ca Mg Ca Mg Mg Mg Ca Ca Mg Ca Mg Ca Ca Ca Mg, ×1, 12.94, +27.8, left the framework
Mg Ca Mg Ca Ca Ca Ca Ca Mg Mg Ca Mg Ca Mg Ca Mg Ca Mg, ×1, 12.59, +28.9
Mg Ca Mg Ca Mg Ca Ca Ca Ca Mg Mg Mg Mg Mg Ca Ca Ca Ca, ×1, 12.48, +20.7
Mg Ca Mg Mg Mg Ca Ca Ca Ca Mg Ca Mg Ca Mg Mg Ca Ca Ca, ×1, 12.65, +17.1, left the framework
Ca Ca Mg Mg Mg Ca Mg Ca Ca Mg Mg Mg Ca Mg Ca Ca Ca Ca, ×1, 12.77, +30.9
Ca Mg Mg Ca Mg Mg Ca Ca Ca Mg Ca Mg Ca Mg Mg Ca Ca Ca, ×1, 12.64, +29.6
Mg Ca Mg Ca Mg Ca Mg Ca Mg Ca Ca Mg Ca Mg Ca Ca Ca Mg, ×1, 12.57, +23.0
Mg Ca Ca Ca Mg Ca Ca Ca Ca Mg Mg Mg Mg Mg Mg Ca Ca Ca, ×1, 12.52, +31.1
Mg Ca Ca Mg Mg Ca Ca Ca Ca Mg Mg Mg Mg Mg Ca Ca Ca Ca, ×1, 12.51, +26.1
Ca Mg Mg Ca Mg Ca Ca Ca Ca Mg Mg Mg Ca Mg Mg Ca Ca Ca, ×1, 12.56, +31.6, left the framework

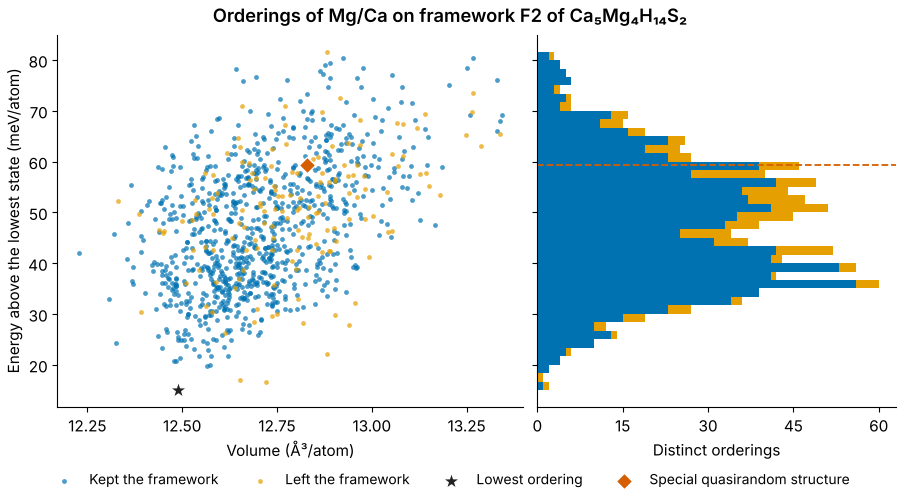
A sample of 1,019 orderings of Mg/Ca in the 50-atom cell of framework F2, weighted towards low energies, lies from +15.1 to +81.7 meV/atom once relaxed. The special quasirandom structure lies at +59.3. In 150 the atoms left the framework.
